# Inelastic neutron scattering: ZrBClO3, polymorph S1

The nominal charges in ZrBClO3 are Zr +4, B +3, Cl -1 and O -2.

The phonons here are calculated in the learned interatomic potential that was used for the structure search.

A neutron that creates a phonon loses that phonon's energy, so the scattering at each momentum transfer Q maps the spectrum. For one mode of angular frequency ω and eigenvector e, the strength is |Σ b·exp(−Q·U·Q/2)·(Q·e)/√m|²·(n + 1)·ħ/(2ω). Σ runs over the primitive cell's N atoms, b is the natural element's coherent scattering length in pymatgen's table, U the atom's mean square displacement, m its mass and n the mode's occupation. The dynamical matrix is taken at Q with the atoms' positions in its phases, so e already holds the phase factor through which the atoms interfere. S(Q, E) is the sum of the strengths in an energy bin, averaged over the directions of Q, and divided by N and by the bin's width. Modes under 0.1 THz are left out.

## Polymorph S1

The phonons are the learned potential's, from a supercell of 2736 atoms. In each of 40 shells of Q, 0.25 1/Å thick, 100 vectors were drawn at random. The table gives S(Q, E) in thousandths of fm² per meV and atom, averaged over ranges of Q in 1/Å. Empty rows are skipped. Below the optical modes the scattering comes from few of the vectors, and is the least sure. Warming fills the low modes, but its thermal factor also weakens every one-phonon line, so the warm spectrum can lie under the cold one at high energies.

| Energy (meV) | 20 K, Q 0 to 2 | 20 K, Q 2 to 4 | 20 K, Q 4 to 6 | 20 K, Q 6 to 8 | 20 K, Q 8 to 10 | 300 K, Q 2 to 10 |
| --- | --- | --- | --- | --- | --- | --- |
| 0.0 to 2.6 | 0.4 | 2.4 | 9.1 | 9.9 | 27.6 | 81.3 |
| 2.6 to 5.2 | 1.0 | 12.0 | 27.2 | 51.1 | 56.5 | 161.4 |
| 5.2 to 7.8 | 1.4 | 15.3 | 45.3 | 86.7 | 109.8 | 184.3 |
| 7.8 to 10.5 | 3.2 | 33.6 | 85.1 | 156.0 | 218.5 | 255.3 |
| 10.5 to 13.1 | 7.4 | 59.2 | 146.3 | 281.3 | 408.5 | 344.9 |
| 13.1 to 15.7 | 10.3 | 74.5 | 190.2 | 330.2 | 496.9 | 361.5 |
| 15.7 to 18.3 | 4.1 | 28.8 | 77.7 | 137.3 | 207.2 | 142.2 |
| 18.3 to 20.9 | 3.6 | 27.4 | 67.5 | 118.3 | 182.0 | 117.1 |
| 20.9 to 23.5 | 3.4 | 30.0 | 76.1 | 134.7 | 187.2 | 121.0 |
| 23.5 to 26.1 | 1.9 | 14.6 | 37.8 | 73.5 | 106.7 | 61.9 |
| 26.1 to 28.8 | 2.3 | 17.3 | 40.3 | 76.5 | 113.3 | 62.9 |
| 28.8 to 31.4 | 4.3 | 27.0 | 71.5 | 120.4 | 187.7 | 97.3 |
| 31.4 to 34.0 | 3.8 | 18.8 | 48.1 | 90.7 | 130.4 | 66.1 |
| 34.0 to 36.6 | 3.2 | 15.7 | 42.3 | 72.2 | 108.6 | 53.1 |
| 36.6 to 39.2 | 1.7 | 9.3 | 22.9 | 40.2 | 60.3 | 29.7 |
| 39.2 to 41.8 | 1.3 | 7.1 | 17.1 | 31.9 | 46.6 | 22.7 |
| 41.8 to 44.4 | 0.0 | 0.0 | 0.0 | 0.0 | 0.2 | 0.0 |
| 44.4 to 47.1 | 1.3 | 7.6 | 19.9 | 34.0 | 52.8 | 26.1 |
| 47.1 to 49.7 | 1.6 | 7.2 | 21.5 | 35.0 | 53.9 | 26.4 |
| 49.7 to 52.3 | 0.4 | 1.2 | 5.4 | 5.9 | 11.7 | 5.3 |
| 52.3 to 54.9 | 0.8 | 3.5 | 11.6 | 17.6 | 29.9 | 13.1 |
| 54.9 to 57.5 | 0.6 | 2.7 | 7.6 | 13.4 | 18.5 | 8.7 |
| 57.5 to 60.1 | 1.0 | 3.3 | 10.6 | 15.8 | 26.6 | 11.5 |
| 60.1 to 62.7 | 0.4 | 2.0 | 6.4 | 9.2 | 12.6 | 6.2 |
| 62.7 to 65.4 | 0.1 | 0.4 | 0.8 | 1.1 | 1.9 | 0.9 |
| 68.0 to 70.6 | 0.0 | 0.3 | 1.0 | 1.9 | 2.5 | 1.1 |
| 70.6 to 73.2 | 0.2 | 2.1 | 9.2 | 13.4 | 22.4 | 9.3 |
| 73.2 to 75.8 | 0.4 | 1.8 | 11.1 | 15.5 | 26.7 | 11.0 |
| 75.8 to 78.4 | 0.7 | 2.0 | 14.1 | 19.2 | 31.8 | 13.2 |
| 81.0 to 83.7 | 0.4 | 8.0 | 23.0 | 38.8 | 55.3 | 23.7 |
| 83.7 to 86.3 | 0.1 | 3.2 | 8.9 | 14.4 | 21.3 | 9.0 |
| 91.5 to 94.1 | 0.5 | 2.8 | 16.5 | 23.0 | 36.3 | 15.2 |
| 94.1 to 96.7 | 0.4 | 1.6 | 11.2 | 13.8 | 22.2 | 9.5 |
| 96.7 to 99.3 | 0.1 | 0.4 | 2.4 | 3.5 | 5.8 | 2.3 |
| 133.3 to 136.0 | 1.8 | 4.9 | 16.5 | 30.1 | 42.1 | 17.7 |
| 136.0 to 138.6 | 0.1 | 0.1 | 0.5 | 1.1 | 0.9 | 0.5 |
| 143.8 to 146.4 | 0.1 | 2.3 | 2.1 | 6.2 | 7.8 | 3.7 |
| 146.4 to 149.0 | 0.1 | 1.4 | 2.0 | 4.6 | 6.9 | 3.0 |
| 149.0 to 151.6 | 0.4 | 4.4 | 5.9 | 16.2 | 19.7 | 9.3 |
| 151.6 to 154.3 | 0.1 | 1.8 | 2.3 | 5.8 | 8.6 | 3.7 |
| 154.3 to 156.9 | 0.0 | 0.3 | 0.4 | 1.2 | 2.0 | 0.8 |
| 156.9 to 159.5 | 0.0 | 0.0 | 0.1 | 0.1 | 0.2 | 0.1 |
| 159.5 to 162.1 | 0.0 | 0.0 | 0.0 | 0.0 | 0.1 | 0.0 |
| 167.3 to 169.9 | 0.0 | 0.2 | 0.2 | 0.7 | 1.2 | 0.4 |
| 169.9 to 172.6 | 0.2 | 2.0 | 2.1 | 5.8 | 8.9 | 3.6 |
| 172.6 to 175.2 | 0.2 | 2.4 | 2.4 | 7.2 | 10.4 | 4.3 |
| 175.2 to 177.8 | 0.0 | 0.4 | 0.5 | 1.6 | 2.5 | 1.0 |
| 177.8 to 180.4 | 0.1 | 0.7 | 0.9 | 2.6 | 2.9 | 1.4 |
| 180.4 to 183.0 | 0.1 | 0.9 | 1.3 | 3.5 | 5.0 | 2.1 |
| 183.0 to 185.6 | 0.1 | 1.4 | 1.6 | 4.1 | 6.5 | 2.6 |
| 185.6 to 188.2 | 0.0 | 1.0 | 1.0 | 2.7 | 4.2 | 1.7 |
| 188.2 to 190.9 | 0.0 | 0.3 | 0.3 | 0.9 | 1.5 | 0.6 |
| 190.9 to 193.5 | 0.0 | 0.0 | 0.0 | 0.0 | 0.1 | 0.0 |

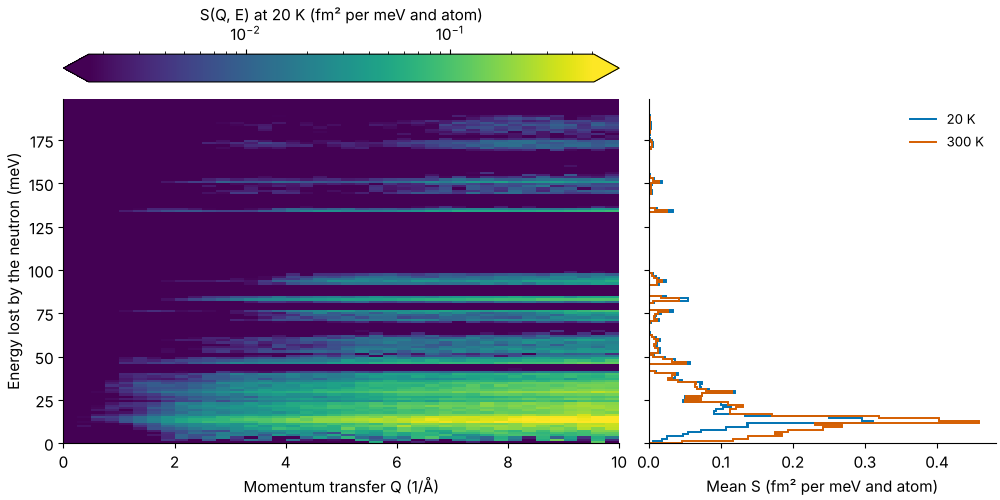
The coherent one-phonon scattering by a powder of S1 at 20 K (left, on a logarithmic scale), and its mean over Q from 2 to 10 1/Å at two temperatures (right). The speckle comes from sampling 100 vectors in each shell of Q.

These are the peaks of the mean spectrum at 20 K. A peak is a bin, 1.31 meV wide, that stands over three combined standard errors above the dip between it and any higher one. The search starts after the first bin that lies wholly above 0.1 THz, and at most the ten highest are listed.

| Energy (meV) | THz | S (fm² per meV and atom) | Standard error of S over ten batches of directions |
| --- | --- | --- | --- |
| 12.4 | 3.00 | 0.3112 | ±0.0067 |
| 21.6 | 5.22 | 0.1141 | ±0.0038 |
| 25.5 | 6.16 | 0.0690 | ±0.0022 |
| 29.4 | 7.11 | 0.1192 | ±0.0027 |
| 39.9 | 9.64 | 0.0407 | ±0.0010 |
| 46.4 | 11.22 | 0.0571 | ±0.0014 |
| 76.5 | 18.49 | 0.0335 | ±0.0010 |
| 83.0 | 20.07 | 0.0552 | ±0.0007 |
| 93.5 | 22.60 | 0.0249 | ±0.0004 |
| 134.0 | 32.40 | 0.0344 | ±0.0009 |

## Limits

The bars cover the sampling alone. Incoherent scattering, absorption, scattering by several phonons and the modes' widths are left out, as is which Q and E an instrument can reach. With the force constants interpolated between the supercell's own wave vectors, S1 has imaginary modes down to 0.15i THz, which are left out of any sum that meets them. At q = (−2/29, 1/29, 2/29) in the conventional cell's reciprocal axes, interpolation gives 0.15i THz, and a supercell that holds that wave vector gives 0.27 THz. So that mode is an artefact of the interpolation. No separate long-range electric term is added to the phonons, so the splitting of longitudinal from transverse optical modes is missing at Γ and rough near it. Neutrons are strongly absorbed by natural B, and that absorption is left out.
